# The search for the structures of K12Mg4Zn3Sn5F36

The nominal charges in K12Mg4Zn3Sn5F36 are K +1, Mg +2, Zn +2, Sn +2 and F -1. A search relaxed 34425 starts, in cells of up to 60 atoms, and found 4004 distinct states, numbered from the lowest. These energies come from a learned interatomic potential, not from DFT, and are for static structures at zero pressure. They are in meV per atom above the lowest state. A structure is given by its space group, its conventional cell in Å and degrees, and one atom of each site, with its Wyckoff position and fractional coordinates. Wave vectors and meshes refer to the primitive cell that was calculated, which isn't always the one printed. An atom's neighbours are those within 1.2 times the distance of its nearest, with each distance scaled by the two atoms' covalent radii, and any within the sum of those radii.

## The course of the search

Of the states, 307 lie within 5 meV/atom of the lowest, 890 within 10, 2585 within 25, 3609 within 50 and 4004 within 100. After the first search, 3 more lineages each began from starts of their own, and then all were merged. Before the merger the first search ended at 0.0 meV/atom, and the others at +0.5, +0.9 and +1.5. No start reached the lowest state directly: it came from changing or reordering another. Within 50 meV/atom of it, starts reached 3571 states, 2837 of them only once and 258 twice. By the Chao1 estimate about 15532 more in that range were missed.

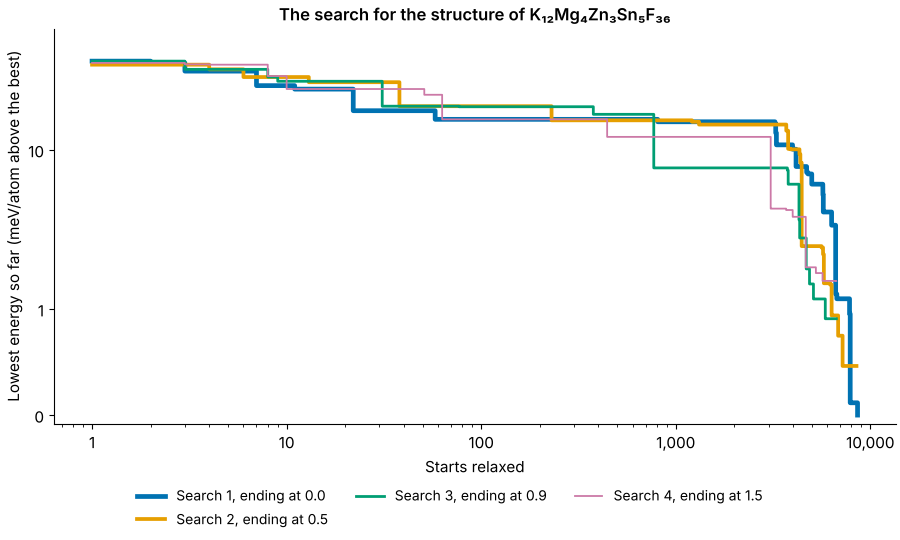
The lowest energy against the number of starts in 4 independent searches, which ended at 0.0, 0.5, 0.9 and 1.5 meV/atom above the lowest state. The first search's last step came from reordering its atoms. They were then merged, and 3,960 more starts, not shown, found nothing lower. The energy axis is linear up to 1 meV/atom and logarithmic above.

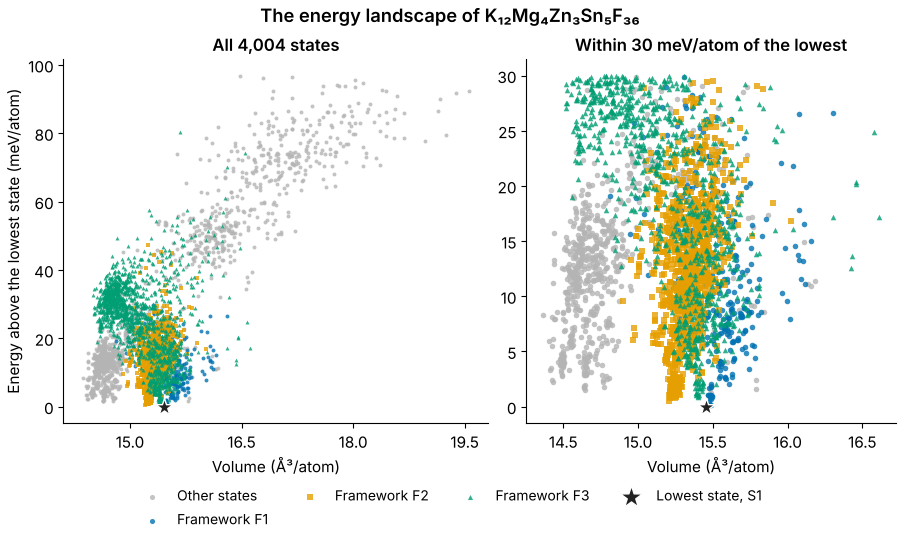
The energy and volume of the 4,004 states that the search relaxed fully, of which 2,945 lie within 30 meV/atom of the lowest. The lowest, S1, has space group P1 and 15.46 Å³/atom. Only the lower starts were followed to the end, so high states are under-counted. A framework's colour marks any state that loosely matches its geometry, in a cell of any size.

## The low-lying structures

S1, with 60 atoms in the cell that was calculated:
P1; a 8.005, b 8.061, c 14.933, α 86.2, β 74.7, γ 89.0
K 0.546 0.283 0.964
K 0.996 0.755 0.943
K 0.548 0.738 0.947
K 0.153 0.789 0.664
K 0.125 0.621 0.195
K 0.297 0.327 0.400
K 0.781 0.826 0.401
K 0.303 0.818 0.396
K 0.663 0.790 0.665
K 0.147 0.290 0.664
K 0.668 0.295 0.662
K 0.792 0.319 0.386
Mg 0.476 0.556 0.529
Mg 0.835 0.026 0.805
Mg 0.977 0.056 0.526
Mg 0.343 0.524 0.799
Zn 0.845 0.517 0.803
Zn 0.474 0.058 0.529
Zn 0.978 0.560 0.521
Sn 0.325 0.034 0.831
Sn 0.030 0.319 0.996
Sn 0.602 0.556 0.182
Sn 0.162 0.095 0.216
Sn 0.750 0.982 0.143
F 0.746 0.006 0.940
F 0.900 0.538 0.663
F 0.203 0.229 0.082
F 0.389 0.022 0.684
F 0.339 0.761 0.818
F 0.838 0.270 0.799
F 0.832 0.772 0.804
F 0.352 0.288 0.779
F 0.079 0.009 0.800
F 0.602 0.025 0.789
F 0.101 0.532 0.793
F 0.581 0.516 0.817
F 0.536 0.559 0.395
F 0.809 0.493 0.941
F 0.773 0.790 0.236
F 0.968 0.500 0.086
F 0.243 0.473 0.936
F 0.046 0.060 0.386
F 0.700 0.751 0.082
F 0.170 0.325 0.258
F 0.903 0.130 0.230
F 0.458 0.516 0.089
F 0.001 0.925 0.085
F 0.414 0.725 0.228
F 0.911 0.042 0.664
F 0.538 0.081 0.392
F 0.422 0.560 0.665
F 0.044 0.594 0.384
F 0.979 0.304 0.520
F 0.475 0.807 0.529
F 0.468 0.306 0.541
F 0.974 0.811 0.530
F 0.724 0.555 0.525
F 0.226 0.556 0.532
F 0.725 0.059 0.531
F 0.221 0.057 0.531
K has 6 to 12 F at 2.51–3.14 Å (uncounted ones from 3.15); Mg has 6 F at 1.93–2.04 Å; Zn has 6 F at 1.97–2.23 Å; Sn has 3 to 5 F at 2.00–2.39 Å (uncounted ones from 2.46).
Volume 15.46 Å³/atom. Energy 0.0 meV/atom.
By those neighbours, the K polyhedra share corners, edges and faces with one another and form a three-dimensional network; the Mg polyhedra share corners with one another and form isolated groups; the Zn polyhedra share corners with one another and form isolated groups; the Sn polyhedra share corners with one another and form isolated groups. All the bonds between cations and anions together form a three-dimensional network.

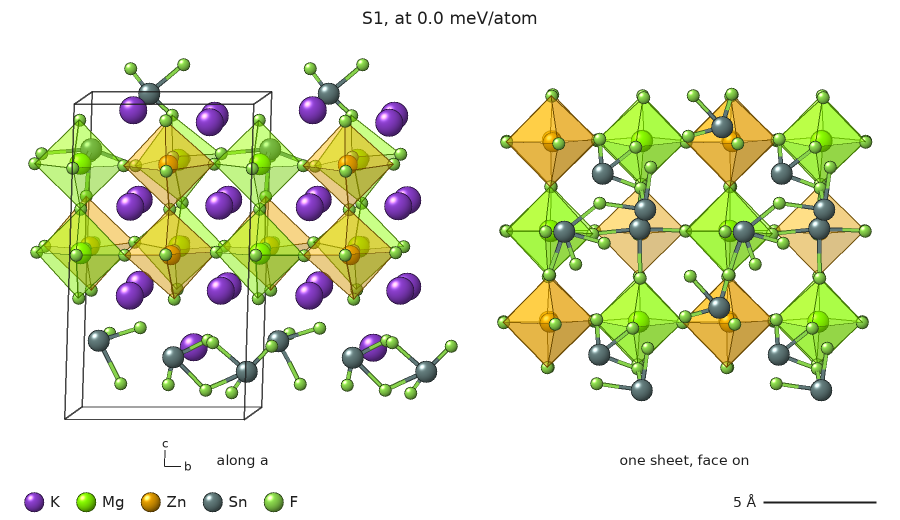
S1, at 0.0 meV/atom, seen along a (left) and as one sheet, face on (right), with its conventional cell outlined. Polyhedra are drawn round Mg and Zn, and the bonds of K are left out.

S2, with 60 atoms in the cell that was calculated:
P1; a 8.005, b 8.058, c 14.941, α 86.5, β 74.8, γ 89.1
K 0.547 0.285 0.963
K 0.997 0.757 0.944
K 0.549 0.738 0.947
K 0.153 0.789 0.664
K 0.125 0.617 0.198
K 0.297 0.325 0.400
K 0.781 0.822 0.401
K 0.301 0.815 0.396
K 0.663 0.790 0.666
K 0.148 0.288 0.664
K 0.668 0.293 0.662
K 0.792 0.317 0.386
Mg 0.476 0.554 0.530
Mg 0.835 0.026 0.806
Mg 0.344 0.525 0.799
Mg 0.976 0.557 0.523
Zn 0.846 0.518 0.802
Zn 0.977 0.054 0.525
Zn 0.474 0.056 0.529
Sn 0.326 0.034 0.832
Sn 0.031 0.322 0.994
Sn 0.604 0.556 0.181
Sn 0.163 0.093 0.212
Sn 0.748 0.984 0.144
F 0.746 0.007 0.941
F 0.902 0.537 0.662
F 0.207 0.230 0.079
F 0.389 0.022 0.685
F 0.341 0.762 0.818
F 0.839 0.270 0.799
F 0.833 0.773 0.805
F 0.352 0.289 0.780
F 0.079 0.008 0.801
F 0.603 0.025 0.790
F 0.101 0.533 0.792
F 0.582 0.517 0.816
F 0.538 0.557 0.395
F 0.810 0.495 0.940
F 0.779 0.795 0.235
F 0.971 0.503 0.085
F 0.245 0.475 0.935
F 0.046 0.057 0.384
F 0.700 0.753 0.083
F 0.183 0.320 0.255
F 0.905 0.140 0.227
F 0.461 0.516 0.089
F 0.000 0.933 0.084
F 0.415 0.723 0.229
F 0.911 0.040 0.666
F 0.539 0.078 0.392
F 0.422 0.560 0.665
F 0.041 0.586 0.388
F 0.979 0.308 0.521
F 0.474 0.805 0.530
F 0.468 0.305 0.541
F 0.974 0.803 0.530
F 0.727 0.554 0.526
F 0.223 0.554 0.531
F 0.721 0.056 0.532
F 0.224 0.056 0.531
K has 6 to 12 F at 2.51–3.22 Å (uncounted ones from 3.27); Mg has 6 F at 1.93–2.04 Å; Zn has 6 F at 1.97–2.25 Å; Sn has 3 to 5 F at 2.00–2.40 Å.
Volume 15.47 Å³/atom. Energy 0.0 meV/atom.
By those neighbours, the K polyhedra share corners, edges and faces with one another and form a three-dimensional network; the Mg polyhedra share corners with one another and form isolated groups and chains; the Zn polyhedra share corners with one another and form isolated groups and chains; the Sn polyhedra share corners with one another and form isolated groups. All the bonds between cations and anions together form a three-dimensional network.

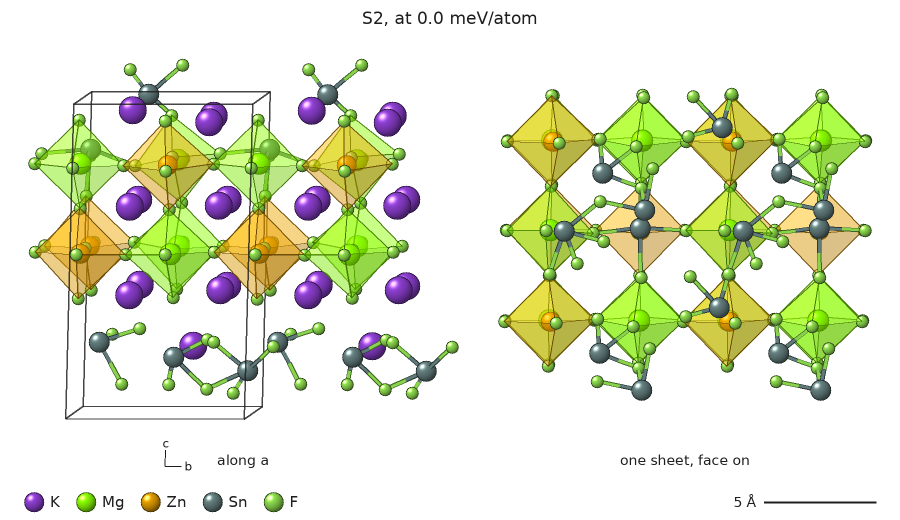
S2, at 0.0 meV/atom, seen along a (left) and as one sheet, face on (right), with its conventional cell outlined. Polyhedra are drawn round Mg and Zn, and the bonds of K are left out.

S3, with 60 atoms in the cell that was calculated:
P1; a 8.010, b 8.063, c 14.927, α 86.3, β 74.8, γ 89.0
K 0.549 0.284 0.963
K 0.998 0.756 0.943
K 0.551 0.739 0.946
K 0.156 0.789 0.664
K 0.127 0.618 0.197
K 0.297 0.324 0.400
K 0.783 0.824 0.401
K 0.302 0.816 0.395
K 0.664 0.790 0.665
K 0.150 0.289 0.664
K 0.670 0.294 0.661
K 0.796 0.316 0.386
Mg 0.837 0.026 0.804
Mg 0.345 0.524 0.799
Mg 0.978 0.558 0.522
Mg 0.978 0.055 0.526
Zn 0.478 0.554 0.528
Zn 0.848 0.518 0.801
Zn 0.476 0.057 0.528
Sn 0.327 0.034 0.831
Sn 0.032 0.320 0.994
Sn 0.605 0.555 0.181
Sn 0.163 0.093 0.213
Sn 0.750 0.983 0.143
F 0.748 0.007 0.939
F 0.903 0.538 0.661
F 0.207 0.229 0.080
F 0.391 0.021 0.684
F 0.341 0.761 0.818
F 0.841 0.270 0.798
F 0.835 0.772 0.803
F 0.354 0.289 0.779
F 0.081 0.008 0.800
F 0.604 0.025 0.789
F 0.103 0.532 0.792
F 0.584 0.516 0.816
F 0.540 0.556 0.392
F 0.812 0.494 0.940
F 0.778 0.793 0.235
F 0.972 0.502 0.085
F 0.246 0.473 0.935
F 0.047 0.059 0.386
F 0.702 0.752 0.082
F 0.179 0.321 0.256
F 0.905 0.136 0.228
F 0.461 0.516 0.088
F 0.001 0.930 0.084
F 0.416 0.723 0.228
F 0.913 0.041 0.663
F 0.540 0.080 0.391
F 0.424 0.562 0.665
F 0.044 0.588 0.387
F 0.980 0.305 0.521
F 0.476 0.809 0.529
F 0.468 0.301 0.542
F 0.976 0.807 0.529
F 0.732 0.554 0.525
F 0.221 0.554 0.530
F 0.727 0.058 0.531
F 0.222 0.056 0.530
K has 6 to 12 F at 2.51–3.17 Å (uncounted ones from 3.24); Mg has 6 F at 1.94–2.05 Å; Zn has 6 F at 1.96–2.25 Å; Sn has 3 to 5 F at 2.00–2.39 Å.
Volume 15.47 Å³/atom. Energy +0.1 meV/atom.
By those neighbours, the K polyhedra share corners, edges and faces with one another and form a three-dimensional network; the Mg polyhedra share corners with one another and form isolated groups and chains; the Zn polyhedra share corners with one another and form isolated groups and chains; the Sn polyhedra share corners with one another and form isolated groups. All the bonds between cations and anions together form a three-dimensional network.

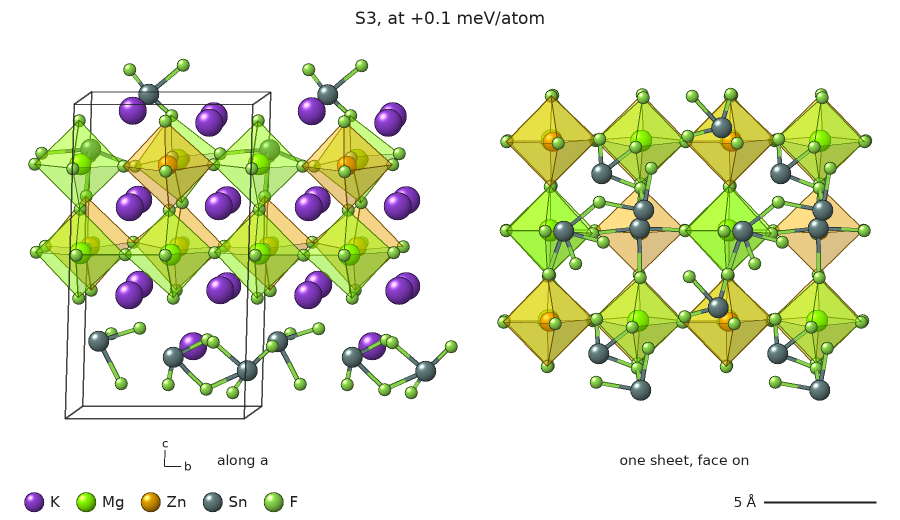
S3, at +0.1 meV/atom, seen along a (left) and as one sheet, face on (right), with its conventional cell outlined. Polyhedra are drawn round Mg and Zn, and the bonds of K are left out.

S4, with 60 atoms in the cell that was calculated:
P1; a 8.008, b 8.062, c 14.938, α 86.5, β 74.8, γ 89.1
K 0.547 0.286 0.963
K 0.995 0.759 0.944
K 0.549 0.739 0.947
K 0.153 0.789 0.665
K 0.128 0.615 0.197
K 0.297 0.323 0.400
K 0.780 0.821 0.402
K 0.300 0.815 0.397
K 0.663 0.789 0.666
K 0.148 0.288 0.665
K 0.668 0.293 0.662
K 0.791 0.316 0.387
Mg 0.476 0.554 0.530
Mg 0.846 0.519 0.802
Mg 0.835 0.028 0.806
Mg 0.343 0.525 0.799
Zn 0.976 0.054 0.526
Zn 0.474 0.056 0.529
Zn 0.977 0.556 0.523
Sn 0.326 0.034 0.832
Sn 0.032 0.324 0.993
Sn 0.605 0.558 0.182
Sn 0.160 0.093 0.211
Sn 0.745 0.987 0.144
F 0.745 0.008 0.941
F 0.901 0.536 0.665
F 0.204 0.233 0.080
F 0.389 0.022 0.685
F 0.339 0.762 0.818
F 0.839 0.274 0.800
F 0.834 0.770 0.805
F 0.353 0.289 0.780
F 0.078 0.010 0.802
F 0.603 0.025 0.790
F 0.098 0.529 0.794
F 0.587 0.519 0.814
F 0.537 0.556 0.396
F 0.808 0.498 0.938
F 0.778 0.798 0.235
F 0.971 0.507 0.083
F 0.248 0.476 0.935
F 0.045 0.055 0.384
F 0.699 0.755 0.083
F 0.182 0.319 0.256
F 0.903 0.143 0.227
F 0.460 0.518 0.089
F 0.996 0.938 0.083
F 0.415 0.724 0.230
F 0.911 0.041 0.666
F 0.538 0.077 0.392
F 0.420 0.559 0.665
F 0.042 0.588 0.385
F 0.978 0.304 0.521
F 0.474 0.804 0.530
F 0.468 0.304 0.541
F 0.974 0.806 0.531
F 0.723 0.552 0.527
F 0.226 0.554 0.532
F 0.721 0.055 0.533
F 0.224 0.056 0.532
K has 5 to 12 F at 2.51–3.23 Å (uncounted ones from 3.08); Mg has 6 F at 1.93–2.08 Å; Zn has 6 F at 1.97–2.25 Å; Sn has 3 to 5 F at 2.00–2.39 Å.
Volume 15.48 Å³/atom. Energy +0.1 meV/atom.
By those neighbours, the K polyhedra share corners, edges and faces with one another and form a three-dimensional network; the Mg polyhedra share corners with one another and form sheets; the Zn polyhedra share corners with one another and form sheets; the Sn polyhedra share corners with one another and form isolated groups. All the bonds between cations and anions together form a three-dimensional network.

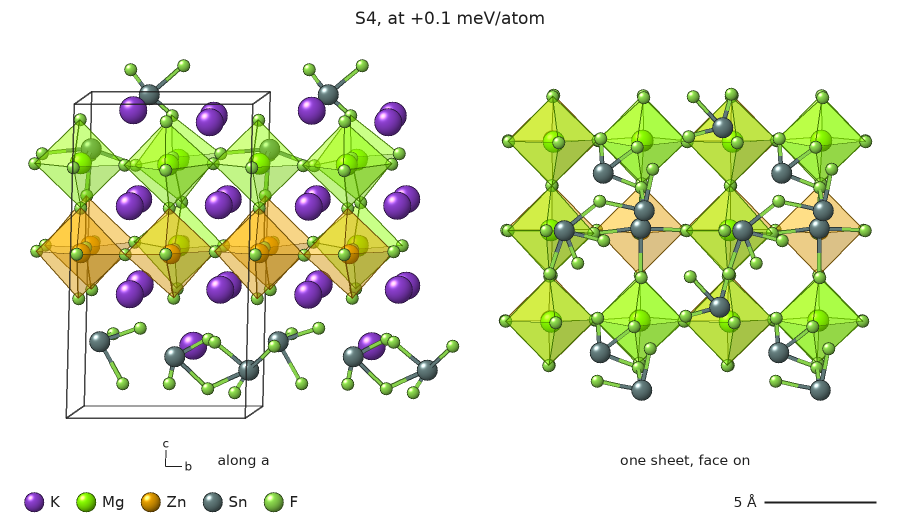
S4, at +0.1 meV/atom, seen along a (left) and as one sheet, face on (right), with its conventional cell outlined. Polyhedra are drawn round Mg and Zn, and the bonds of K are left out.

S5, with 60 atoms in the cell that was calculated:
P1; a 8.009, b 8.064, c 14.934, α 86.5, β 74.9, γ 89.1
K 0.547 0.285 0.962
K 0.996 0.758 0.944
K 0.550 0.739 0.946
K 0.154 0.789 0.664
K 0.124 0.615 0.197
K 0.295 0.323 0.400
K 0.782 0.821 0.401
K 0.299 0.815 0.396
K 0.662 0.790 0.665
K 0.149 0.287 0.664
K 0.668 0.292 0.662
K 0.794 0.315 0.386
Mg 0.836 0.027 0.805
Mg 0.343 0.524 0.799
Mg 0.976 0.556 0.524
Mg 0.847 0.518 0.800
Zn 0.476 0.553 0.528
Zn 0.976 0.054 0.525
Zn 0.475 0.056 0.527
Sn 0.326 0.034 0.832
Sn 0.028 0.323 0.992
Sn 0.603 0.556 0.181
Sn 0.162 0.093 0.210
Sn 0.747 0.985 0.144
F 0.747 0.008 0.940
F 0.901 0.536 0.663
F 0.204 0.231 0.079
F 0.389 0.020 0.686
F 0.339 0.760 0.819
F 0.840 0.273 0.799
F 0.835 0.769 0.804
F 0.354 0.289 0.780
F 0.079 0.009 0.801
F 0.603 0.024 0.790
F 0.099 0.529 0.792
F 0.587 0.518 0.814
F 0.538 0.554 0.392
F 0.812 0.496 0.936
F 0.776 0.795 0.236
F 0.969 0.503 0.083
F 0.245 0.474 0.935
F 0.046 0.055 0.384
F 0.699 0.753 0.083
F 0.179 0.319 0.255
F 0.903 0.138 0.227
F 0.461 0.516 0.088
F 0.998 0.932 0.084
F 0.413 0.722 0.229
F 0.911 0.040 0.666
F 0.539 0.079 0.390
F 0.421 0.562 0.666
F 0.041 0.586 0.388
F 0.978 0.307 0.521
F 0.474 0.808 0.529
F 0.466 0.300 0.542
F 0.973 0.802 0.530
F 0.730 0.553 0.526
F 0.219 0.553 0.531
F 0.722 0.056 0.532
F 0.224 0.055 0.531
K has 6 to 12 F at 2.51–3.19 Å (uncounted ones from 3.27); Mg has 6 F at 1.93–2.08 Å; Zn has 6 F at 1.96–2.29 Å; Sn has 3 to 5 F at 2.00–2.38 Å (uncounted ones from 2.48).
Volume 15.49 Å³/atom. Energy +0.1 meV/atom.
By those neighbours, the K polyhedra share corners, edges and faces with one another and form a three-dimensional network; the Mg polyhedra share corners with one another and form sheets; the Zn polyhedra share corners with one another and form sheets; the Sn polyhedra share corners with one another and form isolated groups. All the bonds between cations and anions together form a three-dimensional network.

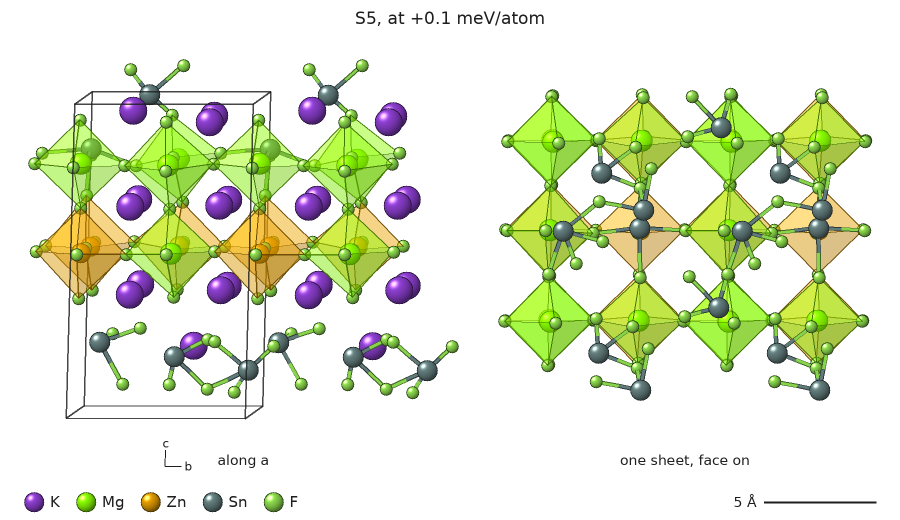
S5, at +0.1 meV/atom, seen along a (left) and as one sheet, face on (right), with its conventional cell outlined. Polyhedra are drawn round Mg and Zn, and the bonds of K are left out.

S6, with 60 atoms in the cell that was calculated:
P1; a 7.999, b 8.069, c 14.929, α 86.6, β 74.9, γ 89.1
K 0.545 0.289 0.964
K 0.997 0.757 0.944
K 0.549 0.737 0.947
K 0.154 0.790 0.665
K 0.126 0.614 0.199
K 0.298 0.324 0.400
K 0.781 0.820 0.402
K 0.301 0.815 0.397
K 0.664 0.789 0.665
K 0.150 0.287 0.664
K 0.670 0.292 0.662
K 0.793 0.316 0.387
Mg 0.477 0.554 0.530
Mg 0.345 0.525 0.798
Mg 0.977 0.556 0.524
Mg 0.848 0.519 0.801
Zn 0.835 0.028 0.808
Zn 0.978 0.054 0.525
Zn 0.475 0.056 0.529
Sn 0.329 0.034 0.832
Sn 0.031 0.325 0.992
Sn 0.605 0.558 0.182
Sn 0.162 0.093 0.210
Sn 0.746 0.986 0.145
F 0.739 0.010 0.944
F 0.903 0.537 0.664
F 0.206 0.232 0.079
F 0.388 0.023 0.684
F 0.343 0.761 0.817
F 0.843 0.277 0.799
F 0.833 0.766 0.806
F 0.353 0.288 0.781
F 0.083 0.005 0.803
F 0.604 0.025 0.786
F 0.100 0.531 0.793
F 0.588 0.517 0.814
F 0.538 0.556 0.396
F 0.811 0.496 0.938
F 0.780 0.797 0.235
F 0.970 0.505 0.083
F 0.247 0.477 0.935
F 0.046 0.055 0.384
F 0.700 0.754 0.083
F 0.183 0.319 0.255
F 0.904 0.142 0.226
F 0.461 0.517 0.090
F 0.997 0.938 0.083
F 0.415 0.725 0.230
F 0.916 0.041 0.664
F 0.540 0.077 0.392
F 0.421 0.559 0.665
F 0.041 0.585 0.388
F 0.979 0.308 0.521
F 0.475 0.804 0.530
F 0.470 0.304 0.540
F 0.975 0.802 0.530
F 0.727 0.553 0.527
F 0.224 0.554 0.532
F 0.722 0.056 0.533
F 0.226 0.056 0.530
K has 6 to 12 F at 2.51–3.23 Å (uncounted ones from 3.20); Mg has 6 F at 1.93–2.04 Å; Zn has 6 F at 1.96–2.25 Å; Sn has 3 to 5 F at 2.00–2.39 Å (uncounted ones from 2.49).
Volume 15.48 Å³/atom. Energy +0.2 meV/atom.
By those neighbours, the K polyhedra share corners, edges and faces with one another and form a three-dimensional network; the Mg polyhedra share corners with one another and form chains; the Zn polyhedra share corners with one another and form chains; the Sn polyhedra share corners with one another and form isolated groups. All the bonds between cations and anions together form a three-dimensional network.

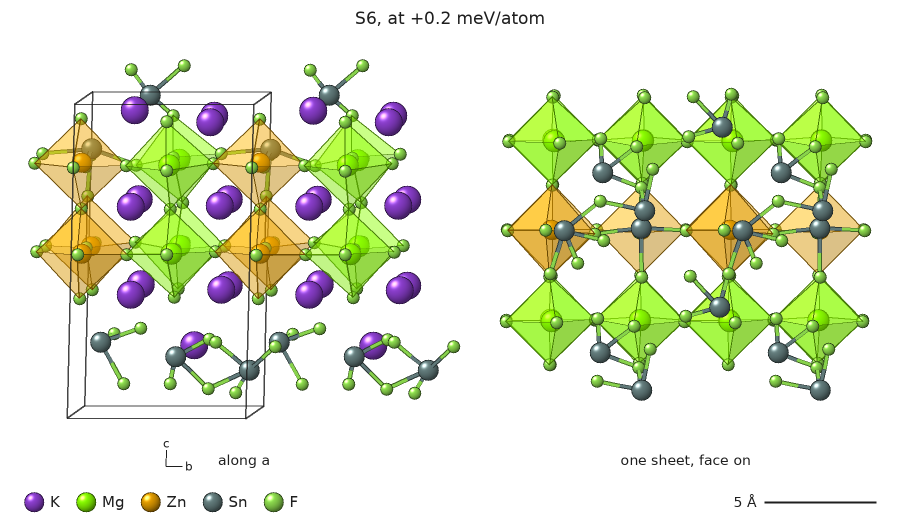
S6, at +0.2 meV/atom, seen along a (left) and as one sheet, face on (right), with its conventional cell outlined. Polyhedra are drawn round Mg and Zn, and the bonds of K are left out.

S7, with 60 atoms in the cell that was calculated:
P1; a 8.009, b 8.070, c 14.919, α 86.1, β 74.8, γ 89.0
K 0.548 0.284 0.963
K 0.997 0.756 0.943
K 0.551 0.738 0.946
K 0.155 0.789 0.664
K 0.126 0.621 0.194
K 0.296 0.326 0.399
K 0.783 0.827 0.400
K 0.302 0.818 0.395
K 0.664 0.790 0.664
K 0.150 0.289 0.664
K 0.669 0.294 0.661
K 0.795 0.318 0.385
Mg 0.837 0.027 0.804
Mg 0.977 0.056 0.526
Mg 0.344 0.524 0.799
Mg 0.848 0.517 0.801
Zn 0.477 0.555 0.527
Zn 0.475 0.058 0.527
Zn 0.978 0.559 0.521
Sn 0.327 0.033 0.831
Sn 0.030 0.321 0.993
Sn 0.603 0.556 0.182
Sn 0.162 0.095 0.214
Sn 0.751 0.982 0.142
F 0.749 0.006 0.939
F 0.901 0.538 0.664
F 0.203 0.229 0.081
F 0.390 0.021 0.684
F 0.339 0.760 0.818
F 0.841 0.273 0.798
F 0.836 0.768 0.803
F 0.355 0.288 0.779
F 0.080 0.009 0.800
F 0.605 0.023 0.789
F 0.099 0.528 0.792
F 0.587 0.517 0.815
F 0.538 0.557 0.391
F 0.812 0.494 0.937
F 0.773 0.792 0.236
F 0.969 0.501 0.083
F 0.246 0.472 0.935
F 0.046 0.060 0.386
F 0.701 0.751 0.082
F 0.171 0.324 0.257
F 0.903 0.131 0.229
F 0.461 0.516 0.088
F 0.002 0.926 0.085
F 0.414 0.724 0.228
F 0.913 0.042 0.664
F 0.539 0.082 0.390
F 0.423 0.562 0.666
F 0.044 0.593 0.384
F 0.979 0.303 0.520
F 0.476 0.810 0.528
F 0.467 0.301 0.541
F 0.975 0.811 0.530
F 0.728 0.554 0.524
F 0.223 0.555 0.531
F 0.726 0.058 0.530
F 0.222 0.057 0.530
K has 6 to 12 F at 2.51–3.14 Å (uncounted ones from 3.15); Mg has 6 F at 1.93–2.09 Å; Zn has 6 F at 1.96–2.26 Å; Sn has 3 to 5 F at 2.00–2.38 Å.
Volume 15.47 Å³/atom. Energy +0.2 meV/atom.
By those neighbours, the K polyhedra share corners, edges and faces with one another and form a three-dimensional network; the Mg polyhedra share corners with one another and form sheets; the Zn polyhedra share corners with one another and form sheets; the Sn polyhedra share corners with one another and form isolated groups. All the bonds between cations and anions together form a three-dimensional network.

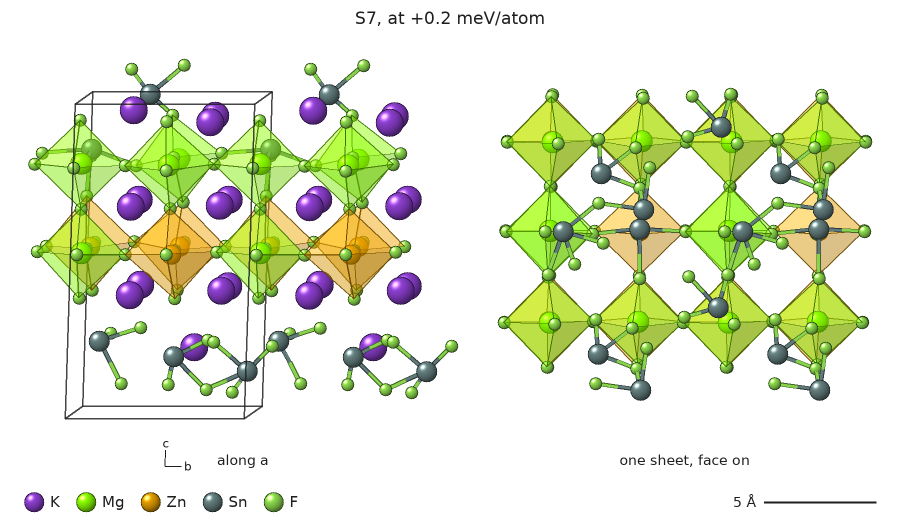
S7, at +0.2 meV/atom, seen along a (left) and as one sheet, face on (right), with its conventional cell outlined. Polyhedra are drawn round Mg and Zn, and the bonds of K are left out.

S8, with 60 atoms in the cell that was calculated:
P1; a 8.003, b 8.074, c 14.916, α 86.2, β 74.9, γ 89.0
K 0.546 0.285 0.963
K 0.998 0.754 0.942
K 0.550 0.735 0.946
K 0.156 0.789 0.663
K 0.124 0.619 0.196
K 0.296 0.325 0.399
K 0.784 0.825 0.400
K 0.302 0.816 0.395
K 0.665 0.790 0.663
K 0.151 0.287 0.663
K 0.670 0.293 0.660
K 0.796 0.317 0.384
Mg 0.979 0.055 0.524
Mg 0.345 0.523 0.798
Mg 0.849 0.518 0.800
Mg 0.978 0.558 0.522
Zn 0.478 0.554 0.527
Zn 0.837 0.027 0.806
Zn 0.476 0.057 0.526
Sn 0.329 0.033 0.831
Sn 0.029 0.321 0.992
Sn 0.604 0.555 0.182
Sn 0.163 0.094 0.213
Sn 0.750 0.981 0.142
F 0.742 0.007 0.942
F 0.903 0.537 0.662
F 0.204 0.229 0.080
F 0.389 0.021 0.683
F 0.342 0.759 0.818
F 0.844 0.276 0.797
F 0.834 0.764 0.804
F 0.354 0.288 0.779
F 0.084 0.003 0.801
F 0.604 0.024 0.785
F 0.101 0.530 0.791
F 0.588 0.515 0.814
F 0.539 0.556 0.391
F 0.814 0.492 0.936
F 0.775 0.790 0.235
F 0.969 0.500 0.083
F 0.245 0.473 0.935
F 0.046 0.059 0.385
F 0.701 0.750 0.082
F 0.172 0.322 0.256
F 0.903 0.131 0.228
F 0.461 0.514 0.088
F 0.001 0.926 0.084
F 0.415 0.723 0.228
F 0.916 0.041 0.661
F 0.540 0.080 0.390
F 0.424 0.561 0.665
F 0.043 0.589 0.387
F 0.980 0.306 0.520
F 0.477 0.809 0.528
F 0.468 0.301 0.541
F 0.976 0.807 0.529
F 0.732 0.554 0.524
F 0.221 0.554 0.530
F 0.728 0.058 0.530
F 0.223 0.056 0.528
K has 6 to 12 F at 2.51–3.14 Å (uncounted ones from 3.19); Mg has 6 F at 1.93–2.05 Å; Zn has 6 F at 1.96–2.26 Å; Sn has 3 to 5 F at 2.00–2.38 Å (uncounted ones from 2.47).
Volume 15.47 Å³/atom. Energy +0.4 meV/atom.
By those neighbours, the K polyhedra share corners, edges and faces with one another and form a three-dimensional network; the Mg polyhedra share corners with one another and form sheets; the Zn polyhedra share corners with one another and form isolated groups and chains; the Sn polyhedra share corners with one another and form isolated groups. All the bonds between cations and anions together form a three-dimensional network.

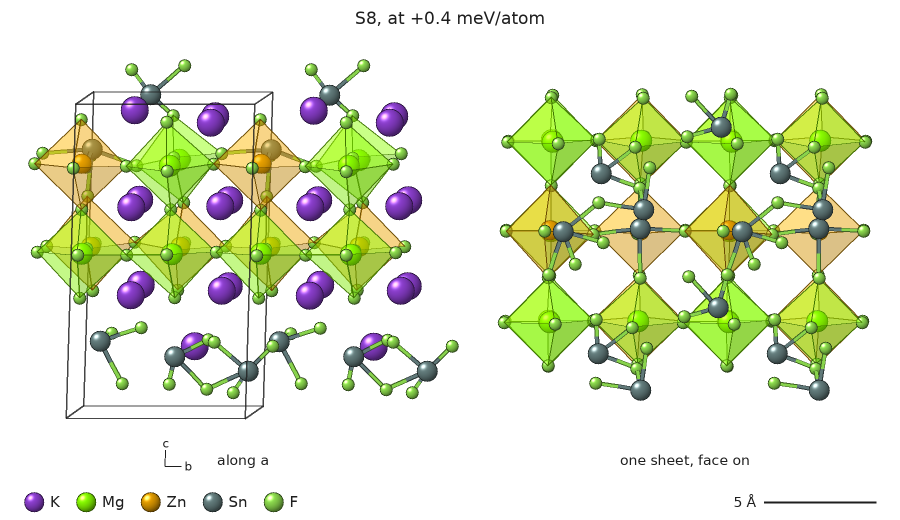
S8, at +0.4 meV/atom, seen along a (left) and as one sheet, face on (right), with its conventional cell outlined. Polyhedra are drawn round Mg and Zn, and the bonds of K are left out.

S9, with 60 atoms in the cell that was calculated:
P1; a 8.107, b 9.861, c 12.728, α 81.1, β 81.4, γ 65.7
K 0.433 0.389 0.890
K 0.110 0.233 0.467
K 0.929 0.389 0.883
K 0.605 0.239 0.465
K 0.383 0.618 0.605
K 0.726 0.766 0.031
K 0.879 0.625 0.607
K 0.197 0.762 0.029
K 0.781 0.965 0.283
K 0.158 0.001 0.745
K 0.295 0.941 0.311
K 0.659 0.003 0.746
Mg 0.826 0.070 0.958
Mg 0.768 0.313 0.680
Mg 0.045 0.695 0.818
Mg 0.547 0.689 0.819
Zn 0.267 0.316 0.679
Zn 0.991 0.935 0.534
Zn 0.494 0.931 0.537
Sn 0.625 0.417 0.138
Sn 0.319 0.061 0.993
Sn 0.099 0.435 0.153
Sn 0.197 0.582 0.355
Sn 0.729 0.580 0.357
F 0.471 0.550 0.379
F 0.464 0.059 0.406
F 0.231 0.433 0.536
F 0.364 0.439 0.106
F 0.580 0.080 0.952
F 0.574 0.735 0.463
F 0.438 0.881 0.887
F 0.624 0.757 0.241
F 0.616 0.255 0.251
F 0.788 0.201 0.822
F 0.569 0.579 0.964
F 0.723 0.263 0.030
F 0.932 0.890 0.876
F 0.060 0.594 0.964
F 0.864 0.935 0.085
F 0.795 0.692 0.818
F 0.517 0.316 0.681
F 0.166 0.303 0.029
F 0.382 0.119 0.622
F 0.067 0.075 0.946
F 0.296 0.692 0.820
F 0.753 0.429 0.540
F 0.522 0.804 0.678
F 0.156 0.500 0.756
F 0.875 0.123 0.615
F 0.028 0.800 0.673
F 0.295 0.188 0.843
F 0.746 0.924 0.543
F 0.899 0.696 0.383
F 0.658 0.502 0.751
F 0.187 0.241 0.245
F 0.019 0.309 0.685
F 0.237 0.941 0.541
F 0.194 0.753 0.238
F 0.957 0.061 0.400
F 0.147 0.738 0.459
K has 6 to 12 F at 2.54–3.11 Å (uncounted ones from 3.16); Mg has 6 F at 1.91–2.04 Å; Zn has 6 F at 1.92–2.26 Å; Sn has 3 to 5 F at 2.00–2.27 Å.
Volume 15.21 Å³/atom. Energy +0.5 meV/atom.
By those neighbours, the K polyhedra share corners, edges and faces with one another and form a three-dimensional network; the Mg polyhedra share corners with one another and form sheets; the Zn polyhedra share corners with one another and form chains; the Sn polyhedra share corners with one another and form isolated groups and chains. All the bonds between cations and anions together form a three-dimensional network.

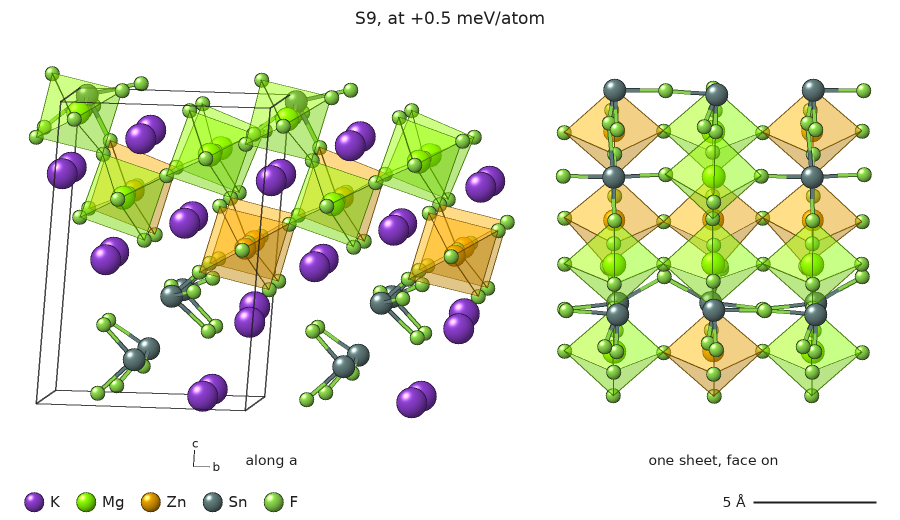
S9, at +0.5 meV/atom, seen along a (left) and as one sheet, face on (right), with its conventional cell outlined. Polyhedra are drawn round Mg and Zn, and the bonds of K are left out.

S10, with 60 atoms in the cell that was calculated:
P1; a 8.009, b 8.063, c 14.945, α 86.5, β 74.7, γ 89.1
K 0.547 0.283 0.964
K 0.996 0.755 0.944
K 0.548 0.737 0.947
K 0.152 0.785 0.665
K 0.128 0.613 0.198
K 0.300 0.319 0.401
K 0.779 0.820 0.402
K 0.303 0.814 0.397
K 0.664 0.785 0.666
K 0.147 0.288 0.665
K 0.669 0.292 0.662
K 0.788 0.311 0.388
Mg 0.476 0.551 0.530
Mg 0.835 0.024 0.806
Mg 0.344 0.522 0.799
Mg 0.472 0.052 0.533
Zn 0.977 0.052 0.526
Zn 0.845 0.515 0.804
Zn 0.978 0.554 0.521
Sn 0.326 0.032 0.831
Sn 0.033 0.320 0.995
Sn 0.604 0.555 0.182
Sn 0.162 0.090 0.213
Sn 0.747 0.984 0.144
F 0.745 0.005 0.941
F 0.807 0.494 0.941
F 0.206 0.229 0.080
F 0.391 0.021 0.682
F 0.341 0.760 0.816
F 0.833 0.771 0.805
F 0.838 0.268 0.800
F 0.352 0.286 0.779
F 0.080 0.007 0.800
F 0.603 0.023 0.788
F 0.101 0.529 0.794
F 0.582 0.515 0.816
F 0.538 0.554 0.396
F 0.901 0.534 0.664
F 0.779 0.795 0.235
F 0.972 0.502 0.084
F 0.247 0.473 0.936
F 0.047 0.053 0.384
F 0.700 0.752 0.083
F 0.186 0.316 0.256
F 0.904 0.139 0.227
F 0.460 0.516 0.090
F 0.998 0.934 0.083
F 0.416 0.723 0.230
F 0.911 0.039 0.666
F 0.537 0.074 0.398
F 0.421 0.556 0.665
F 0.043 0.587 0.384
F 0.979 0.302 0.520
F 0.474 0.804 0.531
F 0.468 0.299 0.541
F 0.975 0.803 0.530
F 0.724 0.550 0.527
F 0.226 0.551 0.532
F 0.718 0.053 0.534
F 0.226 0.053 0.533
K has 6 to 12 F at 2.51–3.27 Å (uncounted ones from 3.28); Mg has 6 F at 1.93–2.14 Å; Zn has 6 F at 1.97–2.07 Å; Sn has 3 to 5 F at 2.00–2.40 Å (uncounted ones from 2.48).
Volume 15.49 Å³/atom. Energy +0.7 meV/atom.
By those neighbours, the K polyhedra share corners, edges and faces with one another and form a three-dimensional network; the Mg polyhedra share corners with one another and form isolated groups and chains; the Zn polyhedra share corners with one another and form chains; the Sn polyhedra share corners with one another and form isolated groups. All the bonds between cations and anions together form a three-dimensional network.

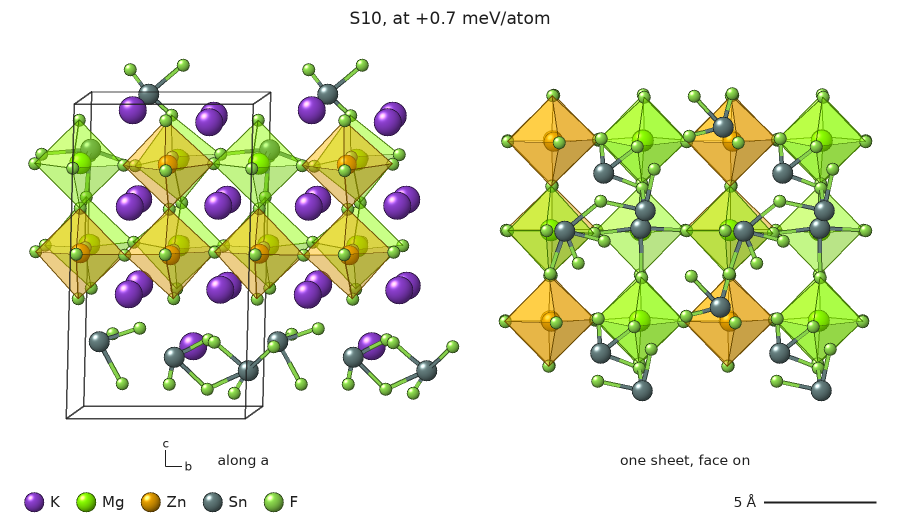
S10, at +0.7 meV/atom, seen along a (left) and as one sheet, face on (right), with its conventional cell outlined. Polyhedra are drawn round Mg and Zn, and the bonds of K are left out.

S11, with 60 atoms in the cell that was calculated:
P1; a 8.203, b 9.856, c 12.699, α 80.2, β 80.4, γ 65.4
K 0.440 0.374 0.884
K 0.119 0.230 0.462
K 0.939 0.376 0.888
K 0.614 0.234 0.474
K 0.389 0.614 0.604
K 0.726 0.759 0.033
K 0.888 0.617 0.605
K 0.189 0.754 0.032
K 0.811 0.941 0.290
K 0.166 0.991 0.747
K 0.303 0.941 0.309
K 0.664 0.992 0.747
Mg 0.824 0.059 0.959
Mg 0.779 0.301 0.681
Mg 0.049 0.685 0.818
Mg 0.000 0.929 0.535
Zn 0.273 0.305 0.681
Zn 0.553 0.680 0.820
Zn 0.504 0.928 0.533
Sn 0.609 0.407 0.133
Sn 0.316 0.055 0.997
Sn 0.091 0.430 0.143
Sn 0.212 0.575 0.355
Sn 0.732 0.570 0.357
F 0.470 0.554 0.397
F 0.485 0.060 0.400
F 0.237 0.423 0.538
F 0.352 0.456 0.082
F 0.585 0.056 0.951
F 0.589 0.732 0.462
F 0.437 0.861 0.894
F 0.627 0.749 0.242
F 0.889 0.367 0.096
F 0.791 0.186 0.821
F 0.596 0.560 0.993
F 0.691 0.250 0.029
F 0.940 0.878 0.879
F 0.049 0.583 0.962
F 0.859 0.929 0.090
F 0.799 0.685 0.816
F 0.525 0.306 0.679
F 0.217 0.290 0.019
F 0.392 0.111 0.618
F 0.061 0.072 0.950
F 0.304 0.675 0.825
F 0.763 0.423 0.543
F 0.524 0.798 0.674
F 0.162 0.491 0.755
F 0.886 0.111 0.613
F 0.038 0.796 0.673
F 0.302 0.170 0.839
F 0.758 0.918 0.541
F 0.915 0.671 0.383
F 0.666 0.487 0.758
F 0.197 0.231 0.238
F 0.026 0.297 0.686
F 0.243 0.938 0.535
F 0.193 0.758 0.241
F 0.960 0.058 0.401
F 0.137 0.738 0.462
K has 5 to 12 F at 2.52–3.11 Å (uncounted ones from 3.05); Mg has 6 F at 1.90–2.06 Å; Zn has 6 F at 1.94–2.32 Å; Sn has 4 or 5 F at 2.04–2.28 Å.
Volume 15.25 Å³/atom. Energy +0.7 meV/atom.
By those neighbours, the K polyhedra share corners, edges and faces with one another and form a three-dimensional network; the Mg polyhedra share corners with one another and form isolated groups; the Zn polyhedra share corners with one another and form isolated groups; the Sn polyhedra share corners with one another and form chains. All the bonds between cations and anions together form a three-dimensional network.

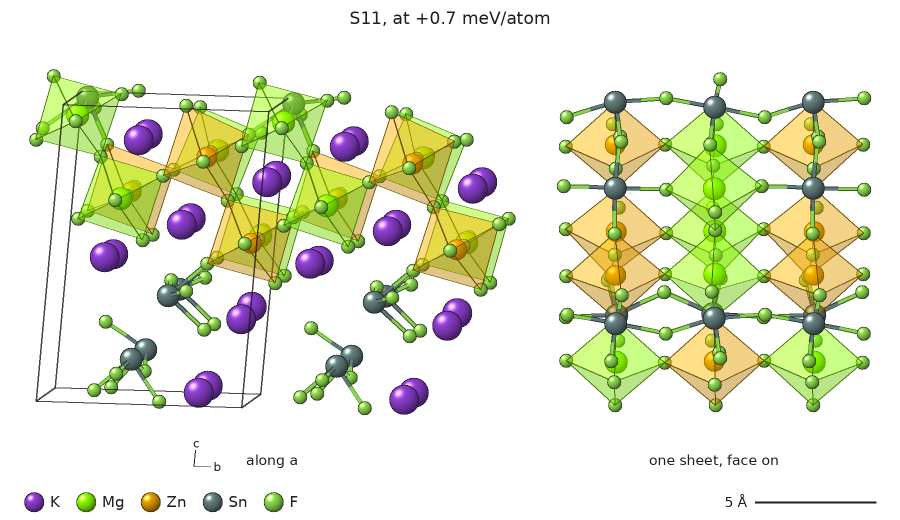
S11, at +0.7 meV/atom, seen along a (left) and as one sheet, face on (right), with its conventional cell outlined. Polyhedra are drawn round Mg and Zn, and the bonds of K are left out.

S12, with 60 atoms in the cell that was calculated:
P1; a 8.010, b 8.065, c 14.934, α 86.5, β 74.7, γ 89.1
K 0.548 0.286 0.963
K 0.997 0.758 0.943
K 0.549 0.741 0.947
K 0.153 0.789 0.664
K 0.126 0.616 0.199
K 0.298 0.322 0.400
K 0.780 0.824 0.402
K 0.302 0.817 0.396
K 0.664 0.790 0.665
K 0.147 0.290 0.664
K 0.669 0.295 0.661
K 0.791 0.314 0.387
Mg 0.835 0.027 0.805
Mg 0.343 0.526 0.799
Mg 0.977 0.558 0.522
Mg 0.472 0.056 0.531
Zn 0.477 0.555 0.528
Zn 0.846 0.519 0.802
Zn 0.977 0.055 0.525
Sn 0.326 0.036 0.830
Sn 0.031 0.323 0.994
Sn 0.604 0.558 0.181
Sn 0.163 0.093 0.211
Sn 0.748 0.986 0.143
F 0.746 0.009 0.940
F 0.902 0.538 0.662
F 0.207 0.231 0.079
F 0.392 0.024 0.681
F 0.340 0.763 0.817
F 0.839 0.272 0.799
F 0.833 0.774 0.804
F 0.353 0.290 0.778
F 0.080 0.010 0.799
F 0.603 0.026 0.788
F 0.101 0.533 0.792
F 0.582 0.518 0.816
F 0.539 0.556 0.392
F 0.810 0.497 0.940
F 0.779 0.797 0.235
F 0.971 0.505 0.084
F 0.245 0.476 0.935
F 0.046 0.057 0.384
F 0.701 0.755 0.082
F 0.186 0.319 0.255
F 0.905 0.142 0.226
F 0.460 0.519 0.088
F 0.999 0.936 0.082
F 0.416 0.726 0.229
F 0.911 0.041 0.665
F 0.537 0.078 0.396
F 0.422 0.562 0.665
F 0.042 0.587 0.386
F 0.979 0.309 0.521
F 0.474 0.812 0.530
F 0.467 0.299 0.542
F 0.974 0.804 0.529
F 0.730 0.554 0.525
F 0.220 0.555 0.530
F 0.719 0.057 0.533
F 0.226 0.056 0.532
K has 6 to 12 F at 2.51–3.26 Å (uncounted ones from 3.31); Mg has 6 F at 1.93–2.16 Å; Zn has 6 F at 1.96–2.08 Å; Sn has 3 to 5 F at 2.00–2.40 Å.
Volume 15.48 Å³/atom. Energy +0.8 meV/atom.
By those neighbours, the K polyhedra share corners, edges and faces with one another and form a three-dimensional network; no two Mg share an anion; no two Zn share an anion; the Sn polyhedra share corners with one another and form isolated groups. All the bonds between cations and anions together form a three-dimensional network.

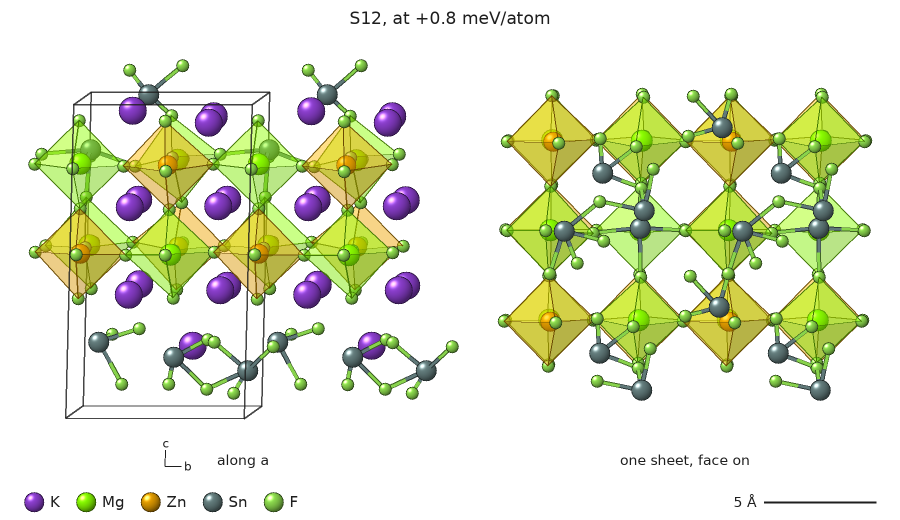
S12, at +0.8 meV/atom, seen along a (left) and as one sheet, face on (right), with its conventional cell outlined. Polyhedra are drawn round Mg and Zn, and the bonds of K are left out.

S13, with 60 atoms in the cell that was calculated:
P1; a 8.103, b 9.868, c 12.765, α 80.9, β 80.3, γ 65.8
K 0.438 0.380 0.880
K 0.119 0.223 0.465
K 0.928 0.381 0.888
K 0.624 0.229 0.463
K 0.392 0.609 0.603
K 0.720 0.755 0.029
K 0.885 0.615 0.606
K 0.189 0.758 0.029
K 0.811 0.958 0.282
K 0.164 0.992 0.745
K 0.304 0.936 0.308
K 0.663 0.992 0.745
Mg 0.821 0.061 0.957
Mg 0.779 0.299 0.677
Mg 0.047 0.687 0.817
Mg 0.003 0.923 0.536
Zn 0.272 0.306 0.678
Zn 0.549 0.680 0.818
Zn 0.505 0.925 0.533
Sn 0.584 0.408 0.138
Sn 0.315 0.056 0.993
Sn 0.084 0.430 0.151
Sn 0.208 0.576 0.355
Sn 0.739 0.573 0.354
F 0.484 0.545 0.381
F 0.478 0.053 0.400
F 0.239 0.424 0.536
F 0.566 0.569 0.965
F 0.581 0.063 0.948
F 0.588 0.725 0.462
F 0.430 0.875 0.889
F 0.629 0.744 0.239
F 0.699 0.247 0.251
F 0.788 0.192 0.820
F 0.840 0.430 0.105
F 0.693 0.255 0.029
F 0.937 0.882 0.875
F 0.057 0.587 0.963
F 0.855 0.928 0.084
F 0.799 0.685 0.818
F 0.524 0.305 0.678
F 0.214 0.298 0.027
F 0.391 0.110 0.619
F 0.056 0.077 0.949
F 0.296 0.681 0.818
F 0.768 0.415 0.537
F 0.528 0.798 0.674
F 0.159 0.490 0.756
F 0.887 0.107 0.614
F 0.034 0.792 0.672
F 0.295 0.180 0.842
F 0.759 0.915 0.540
F 0.909 0.690 0.378
F 0.666 0.490 0.747
F 0.147 0.236 0.242
F 0.026 0.297 0.685
F 0.247 0.930 0.540
F 0.196 0.751 0.239
F 0.974 0.046 0.404
F 0.150 0.732 0.461
K has 6 to 12 F at 2.54–3.07 Å (uncounted ones from 3.13); Mg has 6 F at 1.90–2.06 Å; Zn has 6 F at 1.93–2.26 Å; Sn has 3 to 5 F at 2.00–2.27 Å.
Volume 15.21 Å³/atom. Energy +0.8 meV/atom.
By those neighbours, the K polyhedra share corners, edges and faces with one another and form a three-dimensional network; the Mg polyhedra share corners with one another and form isolated groups; the Zn polyhedra share corners with one another and form isolated groups; the Sn polyhedra share corners with one another and form isolated groups and chains. All the bonds between cations and anions together form a three-dimensional network.

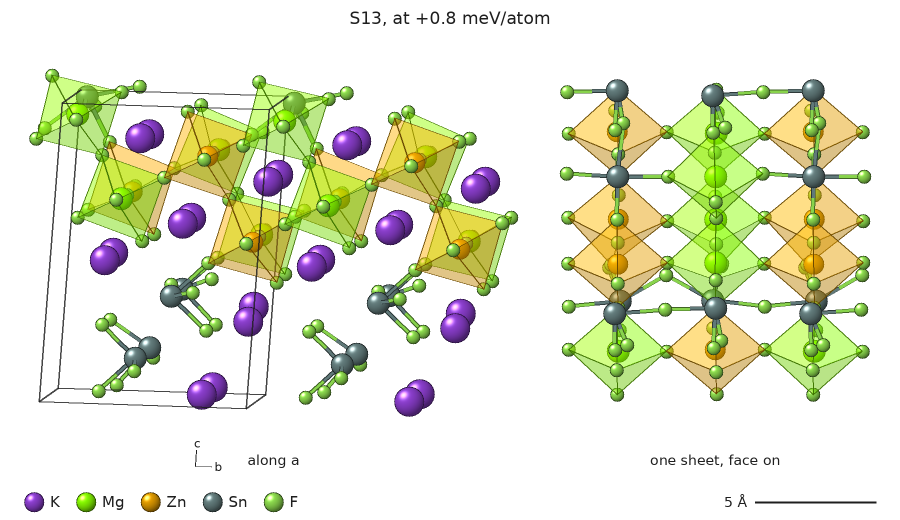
S13, at +0.8 meV/atom, seen along a (left) and as one sheet, face on (right), with its conventional cell outlined. Polyhedra are drawn round Mg and Zn, and the bonds of K are left out.

S14, with 60 atoms in the cell that was calculated:
P1; a 8.040, b 8.096, c 15.052, α 75.7, β 77.2, γ 90.0
K 0.475 0.973 0.051
K 0.921 0.450 0.047
K 0.479 0.463 0.051
K 0.832 0.328 0.337
K 0.703 0.196 0.614
K 0.233 0.706 0.615
K 0.718 0.717 0.602
K 0.934 0.994 0.046
K 0.337 0.336 0.334
K 0.834 0.844 0.336
K 0.335 0.838 0.335
K 0.233 0.206 0.606
Mg 0.642 0.150 0.196
Mg 0.647 0.653 0.195
Mg 0.146 0.152 0.194
Mg 0.526 0.023 0.472
Zn 0.027 0.024 0.476
Zn 0.529 0.524 0.472
Zn 0.025 0.522 0.475
Sn 0.359 0.862 0.829
Sn 0.146 0.663 0.166
Sn 0.781 0.784 0.849
Sn 0.287 0.313 0.893
Sn 0.898 0.373 0.781
F 0.687 0.204 0.060
F 0.562 0.585 0.333
F 0.242 0.998 0.930
F 0.079 0.082 0.334
F 0.144 0.914 0.194
F 0.644 0.402 0.194
F 0.644 0.900 0.199
F 0.145 0.386 0.200
F 0.899 0.156 0.188
F 0.391 0.149 0.198
F 0.873 0.638 0.219
F 0.411 0.659 0.183
F 0.972 0.977 0.613
F 0.736 0.725 0.059
F 0.955 0.632 0.754
F 0.225 0.219 0.049
F 0.232 0.539 0.935
F 0.494 0.465 0.607
F 0.748 0.532 0.915
F 0.545 0.053 0.788
F 0.157 0.365 0.741
F 0.505 0.779 0.932
F 0.024 0.285 0.917
F 0.620 0.728 0.771
F 0.591 0.091 0.333
F 0.938 0.444 0.622
F 0.114 0.601 0.313
F 0.462 0.959 0.609
F 0.528 0.270 0.470
F 0.028 0.768 0.475
F 0.031 0.283 0.466
F 0.528 0.780 0.467
F 0.282 0.026 0.467
F 0.774 0.023 0.473
F 0.268 0.520 0.480
F 0.790 0.533 0.458
K has 8 to 12 F at 2.52–3.14 Å (uncounted ones from 3.18); Mg has 6 F at 1.92–2.07 Å; Zn has 6 F at 1.93–2.31 Å; Sn has 3 to 5 F at 2.03–2.43 Å (uncounted ones from 2.44).
Volume 15.40 Å³/atom. Energy +0.9 meV/atom.
By those neighbours, the K polyhedra share corners, edges and faces with one another and form sheets; the Mg polyhedra share corners with one another and form sheets; the Zn polyhedra share corners with one another and form sheets; the Sn polyhedra share corners with one another and form isolated groups. All the bonds between cations and anions together form a three-dimensional network.

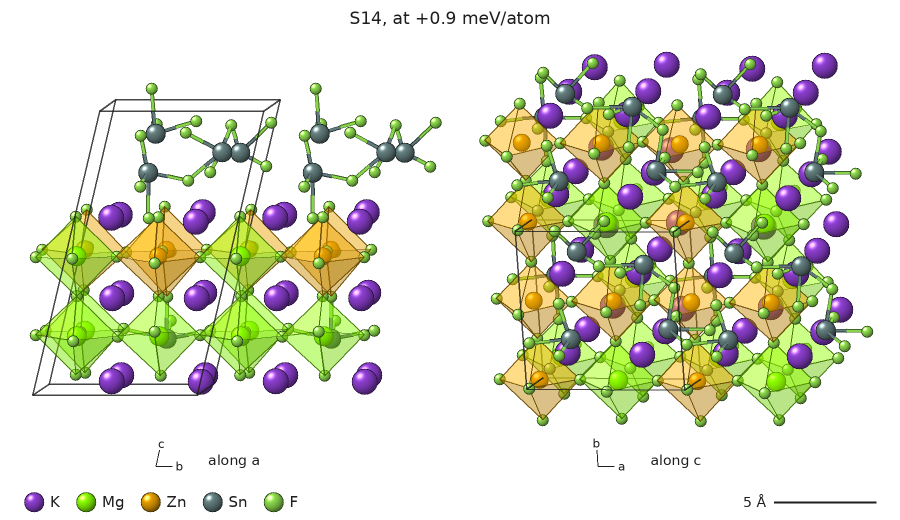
S14, at +0.9 meV/atom, seen along a (left) and along c (right), with its conventional cell outlined. Polyhedra are drawn round Mg and Zn, and the bonds of K are left out.

S15, with 60 atoms in the cell that was calculated:
P1; a 8.199, b 9.851, c 12.709, α 80.2, β 80.5, γ 65.5
K 0.434 0.380 0.886
K 0.114 0.237 0.463
K 0.933 0.383 0.889
K 0.606 0.241 0.475
K 0.383 0.620 0.605
K 0.720 0.765 0.034
K 0.885 0.623 0.606
K 0.184 0.760 0.033
K 0.800 0.948 0.291
K 0.157 0.998 0.747
K 0.298 0.947 0.311
K 0.659 0.998 0.748
Mg 0.818 0.065 0.960
Mg 0.772 0.309 0.682
Mg 0.043 0.690 0.820
Mg 0.496 0.934 0.535
Zn 0.268 0.309 0.682
Zn 0.546 0.688 0.819
Zn 0.993 0.935 0.534
Sn 0.603 0.412 0.135
Sn 0.310 0.061 0.998
Sn 0.085 0.435 0.144
Sn 0.209 0.580 0.355
Sn 0.726 0.578 0.360
F 0.466 0.561 0.398
F 0.477 0.065 0.403
F 0.234 0.427 0.539
F 0.346 0.462 0.084
F 0.684 0.255 0.030
F 0.584 0.744 0.464
F 0.431 0.867 0.895
F 0.622 0.757 0.244
F 0.885 0.369 0.098
F 0.786 0.193 0.822
F 0.297 0.681 0.826
F 0.592 0.565 0.997
F 0.935 0.884 0.880
F 0.043 0.588 0.964
F 0.854 0.934 0.091
F 0.793 0.692 0.817
F 0.519 0.313 0.681
F 0.212 0.296 0.020
F 0.388 0.114 0.619
F 0.055 0.078 0.951
F 0.156 0.496 0.756
F 0.755 0.433 0.545
F 0.517 0.805 0.674
F 0.297 0.176 0.839
F 0.877 0.122 0.614
F 0.032 0.801 0.675
F 0.580 0.062 0.952
F 0.744 0.924 0.543
F 0.912 0.678 0.384
F 0.660 0.494 0.760
F 0.191 0.237 0.239
F 0.020 0.303 0.687
F 0.243 0.944 0.536
F 0.189 0.763 0.242
F 0.952 0.066 0.399
F 0.136 0.739 0.463
K has 6 to 12 F at 2.52–3.12 Å (uncounted ones from 3.10); Mg has 6 F at 1.90–2.06 Å; Zn has 5 or 6 F at 1.95–2.19 Å; Sn has 4 or 5 F at 2.04–2.28 Å.
Volume 15.25 Å³/atom. Energy +0.9 meV/atom.
By those neighbours, the K polyhedra share corners, edges and faces with one another and form a three-dimensional network; the Mg polyhedra share corners with one another and form isolated groups; no two Zn share an anion; the Sn polyhedra share corners with one another and form chains. All the bonds between cations and anions together form a three-dimensional network.

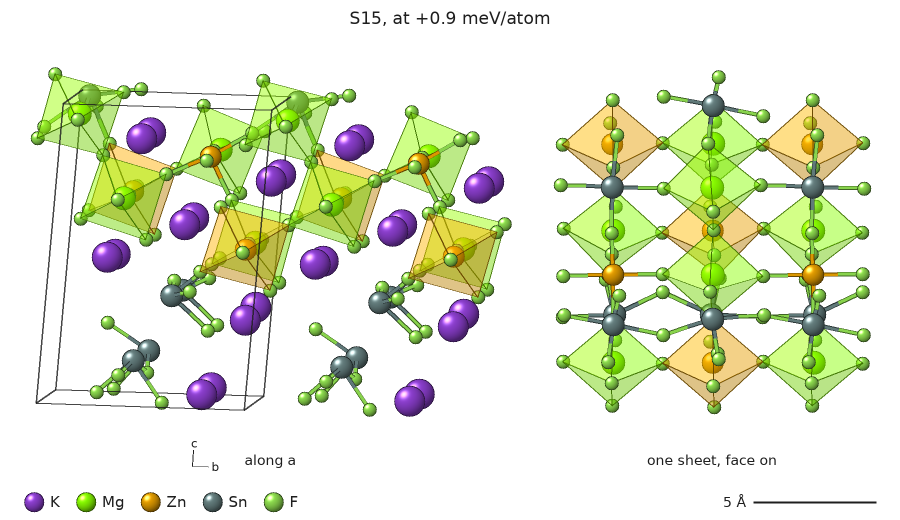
S15, at +0.9 meV/atom, seen along a (left) and as one sheet, face on (right), with its conventional cell outlined. Polyhedra are drawn round Mg and Zn where four to nine neighbours enclose it, and the bonds of K are left out.

S57, with 60 atoms in the cell that was calculated:
P1; a 7.096, b 11.272, c 12.148, α 72.2, β 79.8, γ 72.5
K 0.780 0.112 0.256
K 0.208 0.044 0.982
K 0.326 0.192 0.508
K 0.160 0.726 0.253
K 0.618 0.656 0.993
K 0.049 0.572 0.758
K 0.727 0.802 0.527
K 0.633 0.962 0.728
K 0.970 0.417 0.256
K 0.438 0.345 0.002
K 0.881 0.273 0.756
K 0.499 0.498 0.510
Mg 0.374 0.271 0.756
Mg 0.469 0.422 0.252
Mg 0.122 0.634 0.017
Mg 0.927 0.345 0.008
Zn 0.799 0.202 0.497
Zn 0.561 0.570 0.757
Zn 0.014 0.492 0.505
Sn 0.180 0.859 0.799
Sn 0.734 0.004 0.996
Sn 0.201 0.842 0.505
Sn 0.291 0.083 0.260
Sn 0.650 0.754 0.251
F 0.573 0.160 0.872
F 0.196 0.385 0.633
F 0.634 0.321 0.377
F 0.299 0.527 0.131
F 0.703 0.386 0.131
F 0.158 0.306 0.886
F 0.602 0.234 0.631
F 0.234 0.451 0.379
F 0.207 0.790 0.006
F 0.284 0.128 0.750
F 0.718 0.053 0.501
F 0.395 0.268 0.248
F 0.973 0.751 0.886
F 0.356 0.940 0.559
F 0.141 0.978 0.207
F 0.100 0.232 0.143
F 0.463 0.094 0.091
F 0.928 0.014 0.819
F 0.006 0.861 0.666
F 0.030 0.162 0.382
F 0.021 0.492 0.009
F 0.657 0.715 0.754
F 0.095 0.644 0.505
F 0.803 0.858 0.302
F 0.753 0.455 0.882
F 0.344 0.687 0.641
F 0.832 0.600 0.370
F 0.566 0.909 0.950
F 0.909 0.671 0.138
F 0.340 0.601 0.888
F 0.778 0.530 0.625
F 0.485 0.744 0.423
F 0.840 0.198 0.005
F 0.467 0.420 0.757
F 0.932 0.326 0.519
F 0.540 0.574 0.261
K has 7 to 12 F at 2.57–3.10 Å (uncounted ones from 3.12); Mg has 6 F at 1.91–2.08 Å; Zn has 5 or 6 F at 1.92–2.12 Å; Sn has 4 or 5 F at 2.06–2.42 Å.
Volume 14.64 Å³/atom. Energy +1.5 meV/atom.
By those neighbours, the K polyhedra share corners, edges and faces with one another and form a three-dimensional network; the Mg polyhedra share corners with one another and form chains; the Zn polyhedra share corners with one another and form isolated groups; the Sn polyhedra share corners with one another and form isolated groups. All the bonds between cations and anions together form a three-dimensional network.

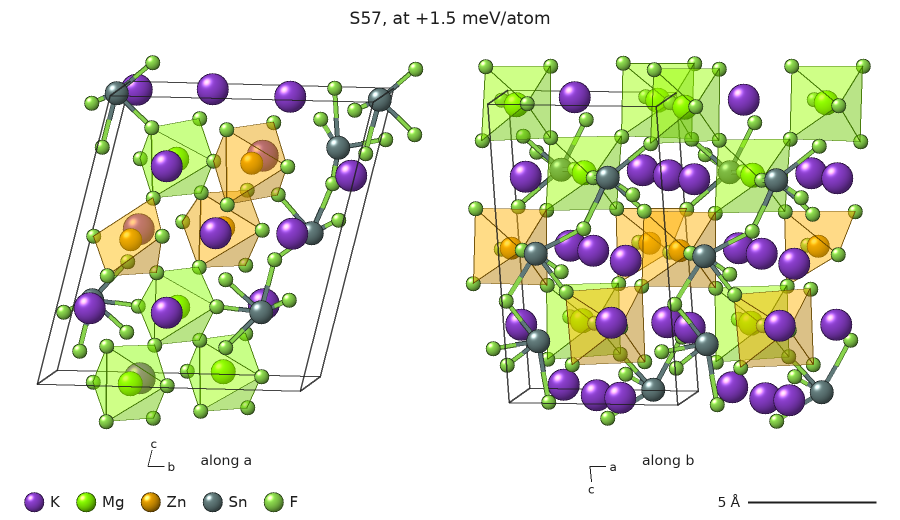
S57, at +1.5 meV/atom, seen along a (left) and along b (right), with its conventional cell outlined. Polyhedra are drawn round Mg and Zn, and the bonds of K are left out.

S60, with 60 atoms in the cell that was calculated:
P1; a 7.964, b 8.014, c 15.356, α 89.0, β 75.1, γ 89.7
K 0.053 0.248 0.948
K 0.494 0.187 0.951
K 0.178 0.216 0.663
K 0.641 0.417 0.211
K 0.303 0.726 0.404
K 0.806 0.218 0.404
K 0.301 0.212 0.404
K 0.673 0.214 0.664
K 0.178 0.705 0.663
K 0.671 0.708 0.663
K 0.806 0.723 0.403
K 0.176 0.517 0.207
Mg 0.993 0.467 0.528
Mg 0.358 0.959 0.793
Mg 0.492 0.965 0.529
Mg 0.859 0.455 0.795
Zn 0.360 0.465 0.798
Zn 0.989 0.966 0.532
Zn 0.494 0.464 0.524
Sn 0.540 0.616 0.978
Sn 0.848 0.948 0.826
Sn 0.076 0.763 0.982
Sn 0.663 0.863 0.183
Sn 0.134 0.069 0.193
F 0.257 0.951 0.927
F 0.417 0.459 0.662
F 0.719 0.692 0.081
F 0.903 0.962 0.681
F 0.870 0.215 0.795
F 0.363 0.714 0.793
F 0.345 0.208 0.806
F 0.858 0.696 0.785
F 0.125 0.957 0.778
F 0.594 0.976 0.801
F 0.102 0.458 0.807
F 0.617 0.452 0.786
F 0.056 0.482 0.395
F 0.341 0.468 0.933
F 0.942 0.250 0.229
F 0.222 0.724 0.072
F 0.750 0.442 0.929
F 0.555 0.968 0.397
F 0.207 0.204 0.077
F 0.460 0.699 0.235
F 0.818 0.709 0.234
F 0.483 0.443 0.078
F 0.953 0.955 0.063
F 0.300 0.225 0.238
F 0.436 0.967 0.662
F 0.058 0.970 0.398
F 0.936 0.456 0.661
F 0.563 0.456 0.390
F 0.492 0.717 0.529
F 0.990 0.218 0.532
F 0.988 0.715 0.536
F 0.492 0.211 0.530
F 0.744 0.466 0.531
F 0.241 0.466 0.526
F 0.739 0.965 0.532
F 0.238 0.965 0.538
K has 6 to 12 F at 2.56–3.09 Å (uncounted ones from 3.17); Mg has 6 F at 1.93–2.02 Å; Zn has 6 F at 1.99–2.21 Å; Sn has 3 or 5 F at 2.01–2.24 Å.
Volume 15.79 Å³/atom. Energy +1.6 meV/atom.
By those neighbours, the K polyhedra share corners, edges and faces with one another and form a three-dimensional network; the Mg polyhedra share corners with one another and form isolated groups; the Zn polyhedra share corners with one another and form isolated groups; no two Sn share an anion. All the bonds between cations and anions together form a three-dimensional network.

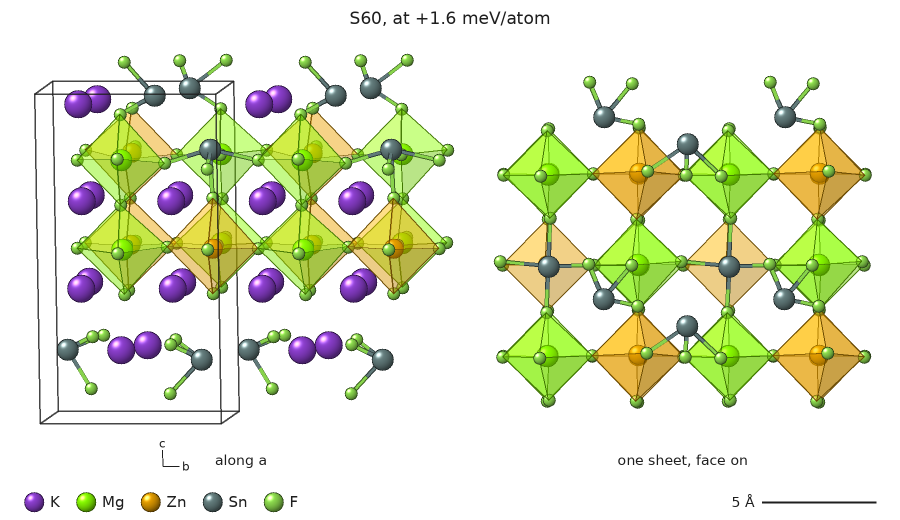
S60, at +1.6 meV/atom, seen along a (left) and as one sheet, face on (right), with its conventional cell outlined. Polyhedra are drawn round Mg and Zn, and the bonds of K are left out.

S73, with 60 atoms in the cell that was calculated:
P1; a 9.050, b 9.224, c 11.331, α 76.5, β 78.7, γ 77.2
K 0.654 0.174 0.781
K 0.114 0.069 0.620
K 0.375 0.899 0.395
K 0.831 0.817 0.220
K 0.895 0.336 0.387
K 0.318 0.301 0.221
K 0.784 0.270 0.068
K 0.221 0.221 0.927
K 0.275 0.765 0.071
K 0.721 0.724 0.921
K 0.173 0.674 0.781
K 0.561 0.614 0.606
Mg 0.969 0.968 0.927
Mg 0.650 0.108 0.364
Mg 0.084 0.058 0.225
Mg 0.527 0.024 0.073
Zn 0.021 0.518 0.081
Zn 0.410 0.919 0.777
Zn 0.470 0.468 0.925
Sn 0.926 0.428 0.738
Sn 0.824 0.896 0.579
Sn 0.090 0.625 0.424
Sn 0.398 0.324 0.549
Sn 0.568 0.570 0.252
F 0.951 0.187 0.842
F 0.821 0.354 0.623
F 0.707 0.429 0.846
F 0.169 0.334 0.559
F 0.710 0.137 0.515
F 0.919 0.917 0.781
F 0.672 0.891 0.458
F 0.645 0.321 0.293
F 0.430 0.161 0.441
F 0.865 0.064 0.291
F 0.576 0.063 0.228
F 0.790 0.670 0.673
F 0.236 0.669 0.526
F 0.128 0.102 0.373
F 0.056 0.560 0.235
F 0.699 0.596 0.380
F 0.141 0.823 0.293
F 0.285 0.490 0.362
F 0.049 0.283 0.152
F 0.992 0.749 0.008
F 0.788 0.544 0.149
F 0.245 0.498 0.008
F 0.968 0.481 0.934
F 0.033 0.014 0.074
F 0.577 0.809 0.137
F 0.493 0.241 0.001
F 0.306 0.040 0.151
F 0.749 0.010 0.998
F 0.465 0.977 0.926
F 0.533 0.505 0.070
F 0.452 0.695 0.855
F 0.363 0.148 0.703
F 0.189 0.936 0.857
F 0.633 0.928 0.709
F 0.357 0.863 0.636
F 0.408 0.430 0.780
K has 7 to 12 F at 2.51–3.11 Å (uncounted ones from 3.15); Mg has 6 F at 1.93–2.11 Å; Zn has 6 F at 1.95–2.14 Å; Sn has 3 to 5 F at 2.03–2.38 Å (uncounted ones from 2.45).
Volume 14.77 Å³/atom. Energy +1.8 meV/atom.
By those neighbours, the K polyhedra share corners, edges and faces with one another and form a three-dimensional network; the Mg polyhedra share corners with one another and form chains; the Zn polyhedra share corners with one another and form isolated groups; the Sn polyhedra share corners with one another and form isolated groups. All the bonds between cations and anions together form a three-dimensional network.

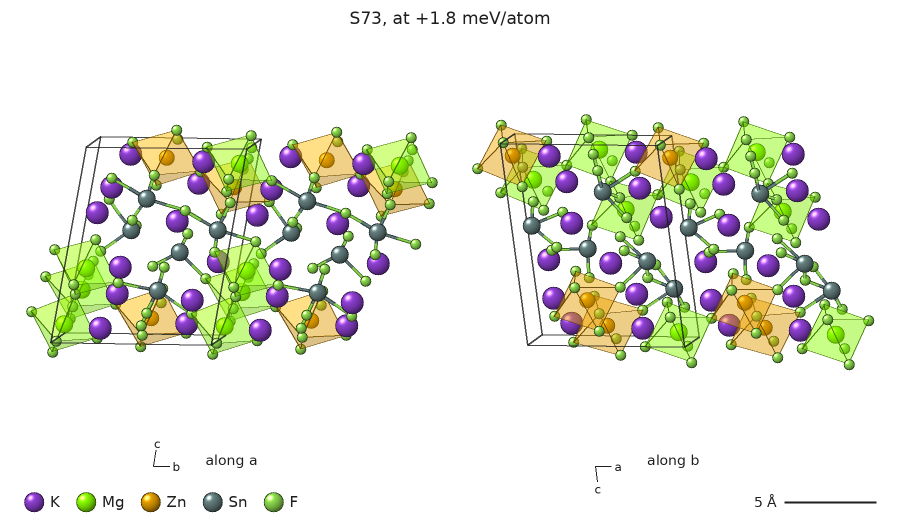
S73, at +1.8 meV/atom, seen along a (left) and along b (right), with its conventional cell outlined. Polyhedra are drawn round Mg and Zn, and the bonds of K are left out.

The lowest state's formation energy from the elements is -2.973 eV per atom. It lies at +43.8 meV/atom against the lowest mixture of the competing phases that were tried. At 0 K in this potential, K12Mg4Zn3Sn5F36 is unstable against decomposition into KMgF3, KSnF3 and KZnF3. In this potential, at 100, 200, 300, 450, 600, 750 and 900 K K12Mg4Zn3Sn5F36 is unstable, and would split into KMgF3, KSnF3 and KZnF3.
